# The orderings of Sr3Y13Al4 on framework F3

Sr3Y13Al4 is treated as an alloy, with no charges. This lists ways in which its elements can be arranged on one framework, each relaxed, atoms and cell together. These energies come from a learned interatomic potential, not from DFT, and are for static structures at zero pressure.

Framework F3 was taken from state S3. In its cell of 60 atoms, Sr and Y share sites, which gives 1677106640 arrangements. With the shared sites taken as alike it has space group Cm, and 6 symmetry operations map the cell on itself. 931 distinct ones were relaxed. A lattice cluster expansion proposed most of them, by importance sampling, but every energy is the potential's own.

The mean cell, in Å and degrees: a 8.483, b 8.482, c 25.911, α 87.9, β 92.1, γ 97.2
Its other atoms, in fractional coordinates:
Al 0.685 0.314 0.114
Al 0.823 0.842 0.927
Al 0.879 0.119 0.297
Al 0.747 0.920 0.554
Al 0.351 0.980 0.115
Al 0.491 0.508 0.928
Al 0.547 0.786 0.296
Al 0.413 0.587 0.553
Al 0.020 0.648 0.115
Al 0.159 0.178 0.927
Al 0.214 0.453 0.296
Al 0.077 0.254 0.553
The shared sites:
1 0.737 0.261 0.598
2 0.553 0.109 0.350
3 0.486 0.180 0.876
4 0.347 0.321 0.155
5 0.342 0.325 0.642
6 0.821 0.848 0.387
7 0.810 0.189 0.963
8 0.687 0.976 0.072
9 0.808 0.187 0.465
10 0.420 0.246 0.019
11 0.589 0.410 0.762
12 0.409 0.254 0.504
13 0.564 0.436 0.263
14 0.887 0.114 0.834
15 0.618 0.047 0.207
16 0.644 0.025 0.715
17 0.406 0.928 0.598
18 0.220 0.779 0.350
19 0.153 0.848 0.877
20 0.011 0.987 0.155
21 0.011 0.989 0.642
22 0.485 0.511 0.389
23 0.477 0.855 0.963
24 0.357 0.643 0.072
25 0.477 0.860 0.465
26 0.087 0.912 0.019
27 0.256 0.079 0.762
28 0.081 0.920 0.503
29 0.230 0.101 0.263
30 0.553 0.779 0.834
31 0.286 0.715 0.207
32 0.309 0.687 0.714
33 0.074 0.594 0.598
34 0.889 0.447 0.351
35 0.820 0.513 0.877
36 0.680 0.654 0.155
37 0.676 0.656 0.643
38 0.156 0.178 0.388
39 0.146 0.523 0.962
40 0.024 0.312 0.071
41 0.145 0.522 0.466
42 0.754 0.582 0.020
43 0.923 0.745 0.762
44 0.749 0.587 0.503
45 0.897 0.770 0.263
46 0.221 0.447 0.834
47 0.951 0.383 0.207
48 0.977 0.360 0.714

Each line gives the elements on the shared sites in that order, the space group before relaxing if it isn't P1, the number of arrangements that symmetry makes the same as this one, the relaxed volume in Å³/atom, and the energy in meV per atom above the lowest state of Sr3Y13Al4 that the search found. These are the 100 lowest of the 931, in no order.

Y Y Sr Y Y Y Y Y Y Y Sr Y Y Sr Y Y Y Y Sr Y Y Y Y Y Y Y Sr Y Y Sr Y Y Y Y Y Y Y Y Y Y Y Y Sr Y Y Sr Y Sr, Cm, ×3, 31.17, +16.5
Y Y Y Y Sr Y Y Y Y Y Y Y Y Y Y Sr Y Y Y Y Sr Y Y Y Y Y Sr Y Y Sr Y Sr Y Y Y Y Sr Y Y Y Y Y Sr Y Y Y Y Sr, ×6, 31.22, +9.8
Y Y Y Y Y Y Y Y Y Y Sr Y Y Y Y Sr Y Y Sr Y Y Y Y Y Y Y Sr Y Y Sr Y Sr Y Y Y Y Y Y Y Y Y Y Sr Y Y Sr Y Sr, Cm, ×3, 31.22, +9.6
Y Y Y Y Y Y Y Y Y Y Sr Sr Y Sr Y Sr Y Y Y Y Y Y Y Y Y Y Sr Y Y Sr Y Sr Y Y Y Y Y Y Y Y Y Y Sr Y Y Sr Y Y, ×6, 31.17, +14.4
Y Y Y Y Y Y Y Y Y Y Sr Y Y Sr Y Sr Y Y Y Y Y Y Y Y Y Y Sr Y Y Y Y Sr Y Sr Y Y Sr Y Y Y Y Y Sr Y Y Y Y Sr, ×6, 31.20, +15.1
Y Y Y Y Y Y Y Y Y Y Sr Y Y Sr Y Y Y Y Y Y Y Y Y Y Y Y Sr Y Y Sr Y Sr Y Y Y Y Y Y Y Y Sr Y Sr Y Y Sr Y Sr, Cm, ×3, 31.20, +13.0
Y Y Y Y Sr Y Y Y Y Y Sr Y Y Sr Y Sr Y Y Y Y Sr Y Y Y Y Y Sr Y Y Y Y Sr Y Y Y Y Y Y Y Y Y Y Sr Y Y Y Y Sr, ×6, 31.26, +5.5
Y Y Y Y Y Y Y Y Y Y Sr Y Y Sr Y Sr Y Y Y Y Y Y Y Y Y Y Sr Y Y Y Y Sr Sr Y Y Y Sr Y Y Y Y Y Sr Y Y Y Y Sr, ×6, 31.19, +12.0
Y Y Y Y Sr Y Y Y Y Y Sr Y Y Sr Y Sr Y Y Y Y Y Y Y Y Y Y Sr Y Y Sr Y Sr Y Y Y Y Y Y Y Y Y Y Y Y Y Sr Y Sr, Cm, ×3, 31.22, +10.6
Y Y Y Y Sr Y Y Y Y Y Sr Y Y Sr Y Sr Y Y Y Y Sr Y Y Y Y Y Sr Y Y Y Y Y Y Y Y Y Sr Y Y Y Y Y Sr Y Y Y Y Sr, Cm, ×3, 31.23, +12.5
Sr Y Y Y Sr Y Y Y Y Y Sr Y Y Y Y Sr Y Y Y Y Sr Y Y Y Y Y Y Y Y Y Y Sr Sr Y Y Y Sr Y Y Y Y Y Y Y Y Y Y Sr, ×6, 31.13, +14.8
Y Y Y Y Sr Y Y Y Y Y Sr Y Y Y Y Sr Y Y Y Y Sr Y Y Y Y Y Sr Y Y Sr Y Sr Y Y Y Y Y Y Y Y Y Y Sr Y Y Y Y Sr, Cm, ×3, 31.30, +5.5
Y Y Y Y Y Y Y Y Y Y Sr Y Y Sr Y Sr Y Y Y Y Y Y Y Y Y Y Sr Y Y Sr Y Sr Y Y Sr Y Y Y Y Y Y Y Sr Y Y Sr Y Y, Cm, ×3, 31.21, +10.0
Y Y Y Y Sr Y Y Y Y Y Y Y Y Sr Y Sr Y Y Y Y Sr Y Y Y Y Y Sr Y Y Y Y Sr Y Y Y Y Sr Y Y Y Y Y Sr Y Y Y Y Sr, Cm, ×3, 31.22, +9.7
Y Y Y Y Y Y Y Y Y Y Sr Y Y Sr Y Sr Y Y Y Y Y Sr Y Y Y Y Sr Y Y Sr Y Y Y Y Y Y Y Y Y Y Y Y Sr Y Y Sr Y Sr, Cm, ×3, 31.20, +12.3
Y Y Y Y Y Y Y Sr Y Y Sr Y Y Sr Y Sr Y Y Y Y Y Y Y Y Y Y Sr Y Y Sr Y Sr Y Y Y Y Y Y Y Y Y Y Sr Y Y Y Y Sr, Cm, ×3, 31.17, +15.9
Y Y Y Y Y Y Y Y Y Y Sr Y Y Sr Y Sr Y Y Y Y Y Y Y Y Y Y Sr Y Y Sr Sr Sr Y Y Y Y Y Y Y Y Y Y Sr Y Y Y Y Sr, ×6, 31.21, +12.7
Y Y Y Y Y Y Y Y Y Y Sr Y Y Sr Y Sr Y Y Y Y Y Y Y Y Y Sr Sr Y Y Y Y Sr Y Y Y Y Sr Y Y Y Y Y Sr Y Y Y Y Sr, ×6, 31.21, +14.7
Y Y Y Y Sr Y Y Y Y Y Y Y Y Y Y Sr Sr Y Y Y Sr Y Y Y Y Y Sr Y Y Y Y Sr Y Y Y Y Sr Y Y Y Y Y Sr Y Y Y Y Sr, ×6, 31.20, +10.9
Y Y Y Y Y Y Y Y Y Y Y Y Y Y Y Sr Y Y Y Y Sr Y Y Y Y Y Sr Y Y Sr Y Sr Y Y Y Y Sr Y Y Y Y Y Sr Y Y Sr Y Sr, ×6, 31.27, +11.1
Y Y Y Y Y Y Y Y Y Y Y Y Y Sr Y Sr Y Y Y Y Sr Y Y Y Y Y Sr Y Y Y Y Sr Y Y Y Y Sr Y Y Y Y Y Sr Y Y Sr Y Sr, ×6, 31.26, +11.7
Y Y Y Y Sr Y Y Y Y Y Sr Y Y Sr Y Sr Y Y Y Y Y Y Y Y Y Y Sr Y Y Sr Y Sr Y Y Sr Y Y Y Y Y Y Y Sr Y Y Y Y Y, ×6, 31.23, +16.2
Y Y Y Y Y Sr Y Y Y Y Sr Y Y Y Y Sr Y Y Y Y Sr Y Y Y Y Y Sr Y Y Y Y Sr Y Y Y Y Sr Y Y Y Y Y Sr Y Y Y Y Sr, Cm, ×3, 31.21, +12.1
Y Y Y Y Y Y Y Y Y Y Sr Y Y Y Y Sr Y Y Y Y Y Y Y Y Y Y Sr Y Y Sr Y Sr Y Y Sr Y Sr Y Y Y Y Y Sr Y Y Y Y Sr, Cm, ×3, 31.16, +13.2
Y Y Sr Y Y Y Y Y Y Y Sr Y Y Sr Y Y Y Y Y Y Sr Y Y Y Y Y Sr Y Y Sr Y Y Y Y Y Y Y Y Y Y Y Y Sr Y Y Sr Y Sr, ×6, 31.19, +16.3
Y Y Y Y Y Y Y Y Y Y Sr Y Y Sr Y Sr Y Y Y Y Y Y Y Y Y Y Sr Y Y Sr Y Sr Y Y Y Y Y Y Y Y Y Y Sr Y Sr Sr Y Y, ×6, 31.16, +16.5
Y Y Y Y Y Y Y Y Y Y Sr Y Y Sr Y Sr Y Y Y Y Sr Y Y Y Y Y Sr Y Y Y Y Y Y Y Sr Y Y Y Y Y Y Y Sr Y Y Sr Y Sr, ×6, 31.24, +15.9
Y Y Y Y Sr Y Y Y Y Y Sr Y Y Y Y Sr Y Y Y Y Y Y Y Y Sr Y Sr Y Y Y Y Sr Y Y Y Y Y Y Y Y Y Y Sr Y Y Sr Y Sr, ×6, 31.19, +12.9
Y Y Sr Y Y Y Y Y Y Y Sr Y Y Sr Y Sr Y Y Y Y Y Y Y Y Y Y Sr Y Y Sr Y Sr Y Y Y Y Y Y Y Y Y Y Y Y Y Sr Y Sr, Cm, ×3, 31.14, +14.1
Y Y Y Y Sr Y Y Y Y Y Y Y Y Y Y Sr Y Y Y Y Sr Y Y Y Y Y Sr Sr Y Y Y Sr Y Y Y Y Sr Y Y Y Y Y Sr Y Y Y Y Sr, Cm, ×3, 31.18, +16.9
Y Y Y Y Y Y Y Y Sr Y Sr Y Y Sr Y Sr Y Y Y Y Y Y Y Y Y Y Y Y Y Sr Y Sr Y Y Y Y Y Y Y Y Y Y Sr Y Y Sr Y Sr, ×6, 31.14, +17.2
Y Y Y Y Y Y Y Y Y Y Sr Y Y Sr Y Sr Y Y Y Y Y Sr Y Y Y Y Sr Y Y Y Y Sr Y Y Y Y Y Y Y Y Y Y Sr Y Y Sr Y Sr, ×6, 31.21, +10.6
Sr Y Y Y Y Y Y Y Y Y Sr Y Y Y Y Sr Y Y Y Y Sr Y Y Y Y Y Sr Y Y Y Y Sr Y Y Y Y Sr Y Y Y Y Y Sr Y Y Y Y Sr, ×6, 31.18, +10.5
Y Y Y Y Sr Y Y Y Y Y Y Y Y Y Y Sr Y Y Y Y Sr Y Y Y Y Sr Sr Y Y Y Y Sr Y Y Y Y Sr Y Y Y Y Y Sr Y Y Y Y Sr, Cm, ×3, 31.20, +16.7
Y Sr Y Y Y Y Y Y Y Y Sr Y Y Y Y Sr Y Y Y Y Y Y Y Y Y Y Sr Y Y Sr Y Sr Y Y Y Y Y Y Y Y Y Y Sr Y Y Sr Y Sr, ×6, 31.18, +12.9
Y Y Y Y Sr Y Y Y Y Y Sr Y Y Y Y Sr Y Y Y Y Sr Y Y Y Y Y Sr Y Y Y Y Sr Y Y Y Y Sr Y Y Y Y Y Sr Y Y Y Y Sr, Cm, ×1, 31.23, +4.2
Y Y Y Y Y Y Y Y Y Y Sr Y Y Sr Y Sr Y Y Y Y Y Y Y Y Y Y Sr Y Y Sr Y Sr Sr Y Y Y Y Y Y Y Y Y Sr Y Y Y Y Sr, Cm, ×3, 31.16, +11.8
Y Y Y Y Y Y Y Y Y Y Sr Y Y Y Y Sr Y Y Y Sr Y Y Y Y Y Y Sr Y Y Sr Y Sr Y Y Y Y Y Y Y Y Y Y Sr Y Y Sr Y Sr, Cm, ×3, 31.17, +16.1
Y Y Y Y Y Sr Y Y Y Y Sr Y Y Sr Y Sr Y Y Y Y Sr Y Y Y Y Y Sr Y Y Y Y Sr Y Y Y Y Y Y Y Y Y Y Sr Y Y Y Y Sr, ×6, 31.20, +12.6
Sr Y Y Y Sr Y Y Y Y Y Sr Y Y Sr Y Sr Y Y Y Y Y Y Y Y Y Y Sr Y Y Sr Y Y Y Y Y Y Y Y Y Y Y Y Sr Y Y Y Y Sr, ×6, 31.22, +15.9
Y Y Y Y Y Y Y Y Y Y Sr Y Sr Sr Y Sr Y Y Y Y Y Y Y Y Y Y Sr Y Y Sr Y Sr Y Y Y Y Y Y Y Y Y Y Sr Y Y Y Y Sr, ×6, 31.16, +15.0
Sr Y Y Y Sr Y Y Y Y Y Sr Y Y Y Y Sr Y Y Y Y Y Y Y Y Y Y Sr Y Y Y Y Sr Y Y Y Y Sr Y Y Y Y Y Sr Y Y Y Y Sr, Cm, ×3, 31.23, +9.7
Y Y Y Y Y Y Y Y Y Y Sr Y Y Sr Y Sr Y Y Y Y Y Y Y Y Y Y Sr Sr Y Sr Y Sr Y Y Y Y Y Y Y Y Y Y Sr Y Y Y Y Sr, ×6, 31.18, +12.9
Y Y Y Y Sr Y Y Y Y Y Sr Y Y Y Y Sr Y Y Y Y Y Y Y Y Y Y Sr Y Y Y Y Sr Sr Y Y Y Y Y Y Y Y Y Sr Y Y Sr Y Sr, Cm, ×3, 31.16, +12.6
Y Y Y Y Sr Y Y Y Sr Y Sr Y Y Y Y Sr Y Y Y Y Sr Y Y Y Y Y Sr Y Y Y Y Sr Y Y Y Y Y Y Y Y Y Y Sr Y Y Y Y Sr, ×6, 31.20, +13.1
Y Y Y Y Y Y Y Y Y Y Sr Y Y Sr Y Sr Y Y Y Y Sr Y Y Y Y Y Sr Y Y Sr Y Y Y Y Y Y Y Y Y Y Y Y Sr Y Y Sr Y Sr, Cm, ×3, 31.23, +8.0
Y Y Y Y Sr Y Y Y Y Y Sr Y Y Sr Y Y Y Y Y Y Y Y Y Y Y Y Sr Y Y Sr Y Sr Y Y Y Y Sr Y Y Y Y Y Sr Y Y Y Y Sr, ×6, 31.21, +12.4
Y Y Y Y Y Y Y Y Y Y Sr Y Y Sr Y Sr Sr Y Y Y Y Y Y Y Y Y Sr Y Y Sr Y Sr Y Y Y Y Y Y Y Y Y Y Sr Y Y Sr Y Y, Cm, ×3, 31.18, +12.4
Y Y Y Y Y Y Y Y Y Y Sr Y Y Y Y Sr Y Y Y Y Sr Y Y Y Y Y Sr Y Y Y Y Sr Y Y Sr Y Y Y Y Y Y Y Sr Y Y Sr Y Sr, ×6, 31.20, +13.2
Y Y Y Y Y Y Y Y Y Y Sr Y Y Sr Y Y Y Y Y Y Y Y Y Y Y Y Sr Y Y Sr Y Sr Y Y Y Y Y Y Y Y Y Y Sr Y Sr Sr Y Sr, Cm, ×3, 31.15, +16.5
Y Y Y Y Y Y Y Y Y Y Sr Y Y Sr Y Y Y Y Y Y Y Y Y Y Y Y Sr Y Y Sr Y Sr Y Sr Y Y Y Y Y Y Y Y Sr Y Y Sr Y Sr, ×6, 31.18, +14.5
Y Y Y Y Y Y Y Y Sr Y Sr Y Y Y Y Sr Y Y Y Y Y Y Y Y Y Y Sr Y Y Sr Y Sr Y Y Y Y Sr Y Y Y Y Y Sr Y Y Sr Y Y, ×6, 31.22, +17.2
Sr Y Y Y Y Y Y Y Y Y Sr Y Y Sr Y Sr Y Y Y Y Y Y Y Y Y Y Sr Y Y Y Y Sr Y Y Y Y Sr Y Y Y Y Y Sr Y Y Y Y Sr, ×6, 31.20, +12.0
Y Y Y Y Y Y Y Y Y Y Sr Y Y Sr Y Sr Y Y Y Y Y Y Y Y Y Y Sr Y Y Y Y Sr Y Y Y Y Y Y Y Y Y Sr Sr Y Y Sr Y Sr, Cm, ×3, 31.21, +12.5
Y Y Y Y Y Y Y Y Y Y Sr Y Y Sr Y Sr Sr Y Y Y Y Y Y Y Y Y Sr Y Y Sr Y Y Y Y Y Y Y Y Y Y Y Y Sr Y Y Sr Y Sr, ×6, 31.14, +14.9
Y Y Y Y Y Y Y Y Y Y Sr Y Y Y Y Sr Y Y Y Y Sr Sr Y Y Y Y Sr Y Y Y Y Sr Y Y Y Y Y Y Y Y Y Y Sr Y Y Sr Y Sr, ×6, 31.23, +12.3
Y Y Y Y Y Y Y Y Y Y Sr Y Y Sr Y Y Y Y Y Y Sr Y Y Y Y Y Sr Y Y Y Y Sr Y Y Y Y Sr Y Y Y Y Y Sr Y Y Sr Y Sr, ×6, 31.28, +11.0
Y Y Y Y Y Y Y Y Y Y Sr Y Y Y Y Sr Y Y Y Y Sr Y Y Y Y Y Sr Y Y Sr Y Sr Y Y Y Y Y Sr Y Y Y Y Sr Y Y Sr Y Y, ×6, 31.23, +16.8
Y Y Y Y Sr Y Y Y Y Y Sr Y Y Y Y Sr Y Y Y Y Y Y Y Y Y Y Sr Y Y Sr Y Sr Y Y Sr Y Y Y Y Y Y Y Sr Y Y Y Y Sr, ×6, 31.18, +13.1
Y Y Y Y Y Y Y Y Y Y Y Y Y Y Y Sr Y Y Sr Y Sr Y Y Y Y Y Sr Y Y Sr Y Sr Y Y Y Y Y Y Y Y Y Y Sr Y Y Sr Y Sr, Cm, ×3, 31.25, +17.2
Y Y Y Y Y Y Y Y Sr Y Sr Y Y Y Y Sr Y Y Y Y Y Y Y Y Y Y Sr Y Y Sr Y Sr Y Y Y Y Y Y Y Y Y Y Sr Y Y Sr Y Sr, Cm, ×3, 31.21, +11.1
Y Y Y Y Sr Y Y Y Sr Y Sr Y Y Sr Y Y Y Y Y Y Y Y Y Y Y Y Sr Y Y Y Y Sr Y Y Y Y Y Y Y Y Y Y Sr Y Y Sr Y Sr, ×6, 31.22, +17.2
Y Y Y Y Y Y Y Y Y Y Sr Y Y Sr Y Sr Y Y Y Y Sr Y Y Y Y Y Sr Y Y Sr Y Y Y Y Y Y Sr Y Y Y Y Y Sr Y Y Sr Y Y, Cm, ×3, 31.20, +14.6
Sr Y Y Y Y Y Y Y Y Y Sr Y Y Y Y Sr Y Y Y Y Y Y Y Y Y Y Sr Y Y Sr Y Sr Y Y Y Y Sr Y Y Y Y Y Sr Y Y Y Y Sr, ×6, 31.17, +12.2
Y Y Y Y Y Y Y Y Y Y Sr Y Y Sr Y Sr Y Y Y Y Y Y Y Y Y Y Sr Y Y Sr Sr Y Y Y Y Y Y Y Y Y Y Y Sr Y Y Sr Y Sr, Cm, ×3, 31.20, +14.4
Y Y Y Y Y Y Y Y Y Y Sr Y Y Y Y Sr Y Y Y Y Y Y Y Y Y Y Sr Y Y Sr Y Sr Y Y Sr Y Y Y Y Y Y Y Sr Y Y Sr Y Sr, ×6, 31.19, +9.6
Y Y Sr Y Y Y Y Y Y Y Sr Y Y Sr Y Y Y Y Y Y Y Y Y Y Y Y Sr Y Y Sr Y Y Y Y Sr Y Y Y Y Y Y Y Sr Y Y Sr Y Sr, ×6, 31.16, +16.3
Y Y Y Y Sr Y Y Y Y Y Sr Y Y Y Y Sr Sr Y Y Y Sr Y Y Y Y Y Y Y Y Sr Y Sr Y Y Y Y Sr Y Y Y Y Y Y Y Y Y Y Sr, ×6, 31.16, +16.7
Y Y Y Y Y Y Y Y Y Y Sr Y Y Y Y Sr Y Y Y Y Y Y Y Y Y Y Sr Sr Y Sr Y Sr Y Y Y Y Y Y Y Y Y Y Sr Y Y Sr Y Sr, Cm, ×3, 31.18, +13.0
Y Sr Y Y Y Y Y Y Y Y Sr Y Y Sr Y Y Y Y Y Y Y Y Y Y Y Y Sr Y Y Sr Y Sr Y Y Y Y Y Y Y Y Y Y Sr Y Y Sr Y Sr, Cm, ×3, 31.18, +14.4
Y Y Y Y Y Y Y Y Y Y Sr Y Y Sr Y Sr Y Y Y Y Y Y Y Y Y Y Sr Y Y Sr Y Sr Y Y Y Y Y Y Y Y Y Y Sr Sr Y Sr Y Y, Cm, ×3, 31.18, +14.0
Y Y Y Y Y Y Y Y Y Y Sr Y Y Sr Y Sr Y Y Y Y Sr Y Y Y Y Y Sr Y Y Y Y Sr Y Y Sr Y Y Y Y Y Y Y Sr Y Y Y Y Sr, ×6, 31.18, +13.4
Y Y Y Y Sr Y Y Y Sr Y Sr Y Y Y Y Sr Y Y Y Y Y Y Y Y Y Y Sr Y Y Sr Y Sr Y Y Y Y Y Y Y Y Y Y Sr Y Y Y Y Sr, ×6, 31.22, +12.8
Y Y Y Y Y Y Y Y Y Y Sr Y Y Sr Y Sr Y Y Y Y Y Y Y Y Y Y Sr Y Y Sr Y Y Y Y Y Y Y Y Y Y Sr Y Sr Y Y Sr Y Sr, ×6, 31.21, +12.9
Y Y Y Y Sr Y Y Y Y Y Sr Y Y Y Y Y Y Y Y Y Sr Y Y Y Y Y Sr Y Y Sr Y Sr Y Y Y Y Sr Y Y Y Y Y Sr Y Y Y Y Sr, ×6, 31.20, +13.0
Y Y Y Y Y Y Y Y Y Y Sr Y Y Y Y Sr Y Y Y Y Y Y Y Y Sr Y Sr Y Y Sr Y Sr Y Y Y Y Y Y Y Y Y Y Sr Y Y Sr Y Sr, ×6, 31.21, +11.2
Y Y Y Y Sr Y Y Y Y Y Sr Y Y Y Y Sr Sr Y Y Y Sr Y Y Y Y Y Y Y Y Y Y Sr Y Y Y Y Sr Y Y Y Y Y Sr Y Y Y Y Sr, Cm, ×3, 31.18, +11.2
Y Y Y Y Y Y Y Y Y Y Y Y Y Sr Y Sr Y Y Y Y Y Y Y Y Y Y Sr Y Y Sr Y Sr Y Y Y Y Y Sr Y Y Y Y Sr Y Y Sr Y Sr, ×6, 31.14, +16.6
Y Y Y Y Y Y Y Y Y Y Sr Y Y Sr Y Y Y Y Y Y Sr Y Y Y Y Y Sr Y Y Sr Y Sr Y Y Y Y Y Y Y Y Y Y Sr Y Y Sr Y Sr, ×6, 31.24, +7.9
Y Y Y Y Sr Y Y Y Y Y Sr Y Y Y Y Sr Y Y Y Y Sr Y Y Y Sr Y Y Y Y Y Y Sr Y Y Y Y Sr Y Y Y Y Y Sr Y Y Y Y Sr, Cm, ×3, 31.18, +15.4
Y Y Y Y Y Y Y Y Y Y Sr Y Y Y Y Sr Y Y Y Y Sr Y Y Y Y Y Sr Y Y Sr Y Sr Y Y Y Y Sr Y Y Y Y Y Sr Y Y Sr Y Y, ×6, 31.27, +11.8
Y Y Y Y Y Y Y Y Y Y Sr Y Y Y Y Sr Y Y Y Y Y Y Y Y Y Y Sr Y Y Sr Sr Sr Y Y Y Y Y Y Y Y Y Y Sr Y Y Sr Y Sr, Cm, ×3, 31.21, +12.7
Y Y Y Y Y Y Y Y Y Y Sr Y Y Sr Y Sr Y Y Y Y Y Y Y Y Y Y Sr Y Y Sr Y Y Y Y Y Y Y Y Y Y Y Sr Sr Y Y Sr Y Sr, ×6, 31.20, +14.6
Y Y Y Y Y Y Y Sr Y Y Sr Y Y Y Y Sr Y Y Y Y Y Y Y Y Y Y Sr Y Y Sr Y Sr Y Y Y Y Y Y Y Y Y Y Sr Y Y Sr Y Sr, ×6, 31.17, +15.9
Y Y Y Y Sr Y Y Y Y Y Sr Y Y Y Y Sr Y Y Y Y Y Y Y Y Y Y Sr Y Y Sr Y Sr Y Y Y Y Y Sr Y Y Y Y Sr Y Y Y Y Sr, ×6, 31.22, +12.4
Y Y Y Y Y Y Y Y Y Y Sr Y Y Sr Y Sr Y Y Sr Y Y Y Y Y Y Y Y Y Y Sr Y Sr Y Y Y Y Y Y Y Y Y Y Sr Y Y Sr Y Sr, ×6, 31.13, +15.1
Y Y Y Y Sr Y Y Y Y Y Sr Y Y Sr Y Sr Y Y Y Y Y Y Y Y Y Y Sr Y Y Sr Y Sr Y Y Y Y Y Y Y Y Y Y Sr Y Y Y Y Sr, Cm, ×3, 31.30, +4.6
Y Y Y Y Y Y Y Y Y Y Sr Y Y Y Y Sr Y Y Y Y Y Y Sr Y Y Y Sr Y Y Sr Y Sr Y Y Y Y Y Y Y Y Y Y Sr Y Y Sr Y Sr, ×6, 31.18, +15.1
Y Y Y Y Y Y Y Y Y Y Sr Y Y Sr Y Y Y Y Y Y Y Y Y Y Y Y Sr Y Y Sr Y Sr Y Y Y Y Y Y Y Y Y Y Sr Y Y Sr Sr Sr, ×6, 31.20, +14.3
Y Y Y Y Y Y Y Y Y Y Sr Y Y Sr Y Y Y Y Y Y Sr Y Y Y Y Y Sr Y Y Sr Y Y Y Y Sr Y Y Y Y Y Y Y Sr Y Y Sr Y Sr, ×6, 31.18, +16.1
Y Y Y Y Y Y Y Y Y Y Sr Y Y Sr Y Sr Y Y Y Y Y Y Y Y Y Y Sr Y Y Y Y Sr Y Y Y Y Y Sr Y Y Y Y Sr Y Y Sr Y Sr, Cm, ×3, 31.22, +10.7
Y Y Y Y Y Y Y Y Y Y Y Y Y Sr Y Sr Y Y Y Y Sr Y Y Y Y Y Sr Y Y Sr Y Sr Y Y Y Y Sr Y Y Y Y Y Sr Y Y Y Y Sr, ×6, 31.24, +11.5
Y Y Y Y Y Y Y Y Y Y Sr Y Y Sr Y Sr Y Y Y Y Sr Y Y Y Y Y Y Y Y Sr Y Sr Y Y Y Y Y Y Y Y Y Y Sr Y Y Sr Y Sr, ×6, 31.20, +11.1
Y Y Y Y Y Y Y Y Y Y Sr Y Y Sr Y Sr Y Y Y Y Y Sr Y Y Y Y Sr Y Y Sr Y Sr Y Y Y Y Y Y Y Y Y Y Sr Y Y Sr Y Y, ×6, 31.21, +12.5
Y Y Sr Y Sr Y Y Y Y Y Sr Y Y Y Y Sr Y Y Y Y Y Y Y Y Y Y Sr Y Y Sr Y Y Y Y Y Y Y Y Y Y Y Y Sr Y Y Sr Y Sr, ×6, 31.16, +16.5
Y Y Y Y Y Y Y Y Y Y Sr Y Y Sr Y Sr Y Y Y Y Y Y Y Y Y Y Sr Y Y Sr Y Sr Y Y Y Y Y Y Y Y Y Y Sr Y Y Sr Y Sr, Cm, ×1, 31.23, +1.5
Y Y Y Y Y Y Y Y Y Y Sr Y Y Sr Y Sr Y Y Y Y Sr Y Y Y Y Y Sr Y Y Sr Y Sr Y Y Y Y Y Y Y Y Y Y Sr Y Y Y Y Sr, ×6, 31.26, +4.7
Y Y Sr Y Y Y Y Y Y Y Sr Y Y Sr Y Sr Y Y Y Y Y Y Y Y Y Y Sr Y Y Sr Y Sr Y Y Y Y Y Y Y Y Y Y Sr Y Y Sr Y Y, ×6, 31.21, +9.6
Y Y Y Y Sr Y Y Y Y Y Sr Y Y Y Y Sr Y Y Y Y Y Y Y Y Y Y Sr Y Y Sr Y Sr Y Y Y Y Sr Y Y Y Y Y Sr Y Y Sr Y Y, ×6, 31.24, +11.5
Y Y Y Y Sr Y Y Y Y Y Sr Y Y Y Y Sr Y Y Y Y Y Sr Y Y Y Y Sr Y Y Sr Y Y Y Y Y Y Y Y Y Y Y Y Sr Y Y Sr Y Sr, ×6, 31.18, +17.3

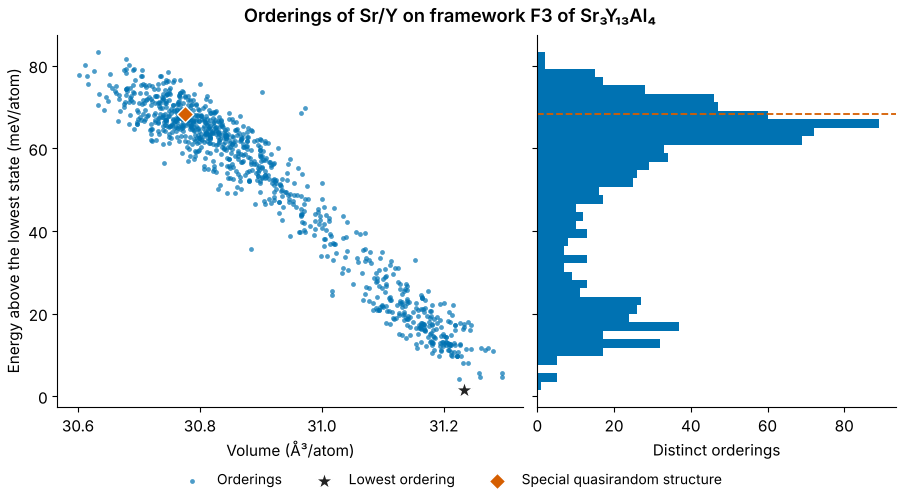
A sample of 931 orderings of Sr/Y in the 60-atom cell of framework F3, weighted towards low energies, lies from +1.5 to +83.4 meV/atom once relaxed. The special quasirandom structure lies at +68.4.
